# Photoelasticity: In3Ag3N4O16, polymorph S10

The nominal charges in In3Ag3N4O16 are In +3, Ag +1, N +5 and O -2.

The modes are from r²SCAN+rVV10, and the response to a field from r²SCAN, in our DFT code.

A strain changes the refractive indices. The photoelastic tensor p is the slope of the inverse of ε∞ against the strain.

The relaxed cell was strained in each of the six ways, in both senses, with the atoms held at their fractional places. The stress in GPa, positive in tension, and the forces in eV/Å are from r²SCAN+rVV10 on a mesh of 10×4×4 k-points. ε∞ is from r²SCAN on a mesh of 8×3×3. That was only the starting mesh: at a gap of 1.86 eV our DFT code was left to choose the final one, which needn't settle ε∞ itself, and a finer start needn't end on a finer mesh. Shears are engineering strains, and tensors are listed as xx, yy, zz, yz, xz and xy. Our DFT code returned:

```
strain xx +1%
stress 1.4731 0.8167 0.8539 -0.0349 -0.2750 0.0349
ε∞ 3.260465 4.075995 3.521418 -0.062848 -0.320889 0.001594
N1 0.01804 -0.03669 -0.02084
N2 0.00282 -0.01070 -0.02482
N3 -0.02212 -0.07388 0.03861
N4 0.03161 0.07700 -0.04511
O1 -0.09096 -0.01703 0.15753
O2 -0.00111 -0.08741 -0.03487
O3 -0.08582 -0.05369 0.12767
O4 0.00346 0.08852 0.03588
O5 0.03747 -0.04244 -0.05355
O6 0.02788 0.01385 -0.02521
O7 0.00422 -0.01665 -0.03459
O8 0.08351 0.06741 -0.08304
O9 -0.01489 -0.00305 0.00260
O10 0.06136 0.04406 -0.11342
O11 -0.00311 -0.08017 -0.10367
O12 -0.11923 0.06596 0.16646
O13 0.02524 -0.04369 -0.04019
O14 -0.00137 0.09624 0.09656
O15 -0.02989 0.03648 0.05340
O16 0.06653 0.00468 -0.11479
Ag1 0.00531 0.01125 0.00190
Ag2 0.00289 -0.01248 0.00601
Ag3 -0.00021 -0.01095 0.01333
In1 -0.00074 -0.17486 -0.05978
In2 0.00029 0.15579 0.05556
In3 -0.00118 0.00245 -0.00164

strain xx -1%
stress -1.5882 -0.8986 -0.9125 0.0273 0.2778 -0.0362
ε∞ 3.246807 4.082664 3.530775 -0.064640 -0.312336 0.001757
N1 -0.02192 0.04137 0.02630
N2 -0.00801 0.00947 0.02679
N3 0.01936 0.07802 -0.03672
N4 -0.03133 -0.07399 0.04809
O1 0.09414 0.01945 -0.16298
O2 0.00109 0.10054 0.03825
O3 0.08605 0.05485 -0.13362
O4 -0.00301 -0.09727 -0.03957
O5 -0.03423 0.04271 0.05345
O6 -0.03021 -0.01897 0.02683
O7 -0.00445 0.02053 0.03638
O8 -0.08252 -0.07174 0.08699
O9 0.01547 0.00335 -0.00193
O10 -0.06290 -0.04489 0.11821
O11 0.00539 0.09117 0.11815
O12 0.12404 -0.06866 -0.17769
O13 -0.02624 0.04280 0.03989
O14 -0.00031 -0.10997 -0.10540
O15 0.03275 -0.04078 -0.05498
O16 -0.06727 -0.00508 0.11664
Ag1 -0.00373 -0.01319 -0.00073
Ag2 -0.00340 0.01360 -0.00839
Ag3 -0.00146 0.01174 -0.01157
In1 -0.00014 0.18800 0.06471
In2 0.00117 -0.16787 -0.06834
In3 0.00167 -0.00521 0.00124

strain yy +1%
stress 0.8199 3.8465 0.9469 0.0487 -0.3041 0.1593
ε∞ 3.260899 4.113237 3.534349 -0.060979 -0.317289 -0.000192
N1 -0.04338 0.18308 0.01339
N2 -0.09053 -0.09503 0.10983
N3 0.05767 0.15653 -0.09101
N4 -0.07401 -0.16501 0.09641
O1 -0.05931 0.04394 0.11019
O2 0.01247 0.14847 -0.00751
O3 -0.08598 -0.07954 0.11932
O4 -0.00468 -0.14316 0.00503
O5 0.11997 -0.64480 0.01416
O6 0.14217 0.61403 -0.07112
O7 -0.03525 -0.41155 -0.10595
O8 0.20342 0.45891 -0.09260
O9 -0.09053 -0.64811 0.06093
O10 0.06632 0.15103 -0.10865
O11 -0.00179 -0.03174 -0.02401
O12 -0.11663 0.16421 0.08353
O13 0.01609 -0.32005 -0.13269
O14 -0.00543 0.01071 0.04343
O15 -0.04012 0.30554 0.14604
O16 0.05617 0.26004 -0.14093
Ag1 -0.00548 0.01495 0.00616
Ag2 -0.00034 -0.00437 0.00151
Ag3 -0.01383 0.01681 0.00713
In1 0.00439 0.18671 0.01410
In2 -0.01004 -0.17261 -0.04440
In3 -0.00133 0.00101 -0.01229

strain yy -1%
stress -0.8955 -4.1756 -1.0250 -0.0497 0.3209 -0.1755
ε∞ 3.246236 4.046654 3.518270 -0.066524 -0.315922 0.003510
N1 0.05296 -0.22592 -0.01392
N2 0.09742 0.08862 -0.13026
N3 -0.07279 -0.19045 0.10980
N4 0.09063 0.19640 -0.11396
O1 0.06219 -0.04342 -0.11203
O2 -0.01435 -0.17509 0.00954
O3 0.08617 0.07769 -0.12190
O4 0.00577 0.17366 -0.00500
O5 -0.13036 0.70816 -0.01887
O6 -0.16029 -0.67282 0.07669
O7 0.03795 0.45264 0.12029
O8 -0.22093 -0.48958 0.10146
O9 0.10150 0.70819 -0.06411
O10 -0.06833 -0.15292 0.11165
O11 0.00418 0.02705 0.03236
O12 0.12391 -0.16643 -0.09141
O13 -0.01894 0.34266 0.14698
O14 0.00392 -0.00613 -0.04818
O15 0.04661 -0.32884 -0.16114
O16 -0.06083 -0.27127 0.14937
Ag1 0.00990 -0.01611 -0.00505
Ag2 -0.00002 0.00412 -0.00283
Ag3 0.01447 -0.02134 -0.00241
In1 -0.00593 -0.21687 -0.02375
In2 0.01323 0.20186 0.04474
In3 0.00197 -0.00384 0.01192

strain zz +1%
stress 0.8432 0.9417 2.1864 0.0268 -0.7623 0.0580
ε∞ 3.245760 4.066643 3.519800 -0.065182 -0.316140 0.005704
N1 0.04720 -0.14991 -0.02796
N2 0.08906 0.02260 -0.15007
N3 -0.04740 -0.09657 0.06160
N4 0.05899 0.07911 -0.08355
O1 -0.26618 0.04957 0.45946
O2 0.00589 -0.02754 -0.00420
O3 -0.22958 -0.01734 0.41856
O4 -0.00169 0.02308 0.01083
O5 0.00745 -0.04154 -0.01063
O6 0.05953 0.07138 0.01139
O7 0.06350 -0.11894 -0.18373
O8 0.10392 0.06647 -0.12582
O9 -0.03928 -0.08682 -0.02387
O10 0.20466 0.05537 -0.40175
O11 -0.01190 -0.00462 -0.06510
O12 -0.21797 0.06256 0.29649
O13 0.12058 -0.15158 -0.25747
O14 0.00320 0.00493 0.07656
O15 -0.13256 0.14703 0.29688
O16 0.17149 0.11659 -0.26122
Ag1 -0.00075 0.01205 0.00777
Ag2 0.00506 -0.01357 -0.02837
Ag3 0.01017 -0.01958 0.00596
In1 0.00148 -0.07886 -0.00419
In2 -0.00053 0.09656 -0.01098
In3 -0.00432 -0.00043 -0.00658

strain zz -1%
stress -0.9241 -1.0302 -2.3500 -0.0270 0.8182 -0.0609
ε∞ 3.260758 4.091709 3.532138 -0.062409 -0.317131 -0.002563
N1 -0.05180 0.16573 0.02929
N2 -0.11011 -0.02448 0.17460
N3 0.05422 0.11441 -0.07259
N4 -0.07049 -0.08609 0.10179
O1 0.29290 -0.05013 -0.48832
O2 -0.00635 0.02943 0.00422
O3 0.25009 0.02057 -0.44877
O4 0.00209 -0.02096 -0.01139
O5 -0.00449 0.04188 0.00931
O6 -0.06341 -0.07299 -0.01961
O7 -0.06571 0.12757 0.18678
O8 -0.10649 -0.07187 0.12908
O9 0.04059 0.08413 0.03391
O10 -0.22491 -0.06209 0.43052
O11 0.01608 0.00004 0.06590
O12 0.23455 -0.06583 -0.31113
O13 -0.12947 0.15929 0.26734
O14 -0.00530 -0.00241 -0.07433
O15 0.14466 -0.16047 -0.31120
O16 -0.18384 -0.12555 0.26804
Ag1 0.00193 -0.01486 -0.00946
Ag2 -0.00682 0.01567 0.03223
Ag3 -0.01291 0.02035 -0.00318
In1 -0.00249 0.07897 0.00228
In2 0.00202 -0.09782 0.00842
In3 0.00550 -0.00252 0.00624

strain yz +2%
stress -0.0998 0.0304 -0.0087 1.8580 0.1437 -0.7080
ε∞ 3.250355 4.084863 3.517180 -0.053559 -0.312315 -0.004654
N1 0.17810 -0.04252 -0.24927
N2 0.08920 0.30050 -0.06096
N3 0.06712 -0.32144 -0.19634
N4 -0.03370 0.35076 0.16437
O1 0.00843 0.24884 0.09140
O2 0.00556 -0.04776 0.01177
O3 0.10400 0.28738 -0.09224
O4 -0.00193 0.01589 -0.02247
O5 0.12887 0.11071 -0.19615
O6 -0.17187 -0.18819 0.23615
O7 0.11628 -0.29925 -0.29418
O8 -0.22467 -0.25651 0.25429
O9 0.15835 0.16758 -0.26062
O10 -0.11580 -0.26907 0.16369
O11 0.00402 -0.08883 0.02863
O12 -0.17625 0.27529 0.16890
O13 0.10894 -0.37679 -0.39730
O14 -0.00472 0.12520 -0.06808
O15 -0.12521 0.38017 0.37646
O16 -0.14900 -0.31770 0.28295
Ag1 0.00306 -0.00190 0.03615
Ag2 0.00632 0.01155 -0.03742
Ag3 0.02407 -0.03426 -0.02578
In1 0.00099 0.05573 -0.01357
In2 -0.00154 -0.07018 0.09284
In3 0.00139 -0.01523 0.00672

strain yz -2%
stress 0.0257 -0.1660 -0.1167 -1.8522 -0.1007 0.7027
ε∞ 3.256726 4.074413 3.535922 -0.074066 -0.321134 0.007694
N1 -0.17881 0.06937 0.23967
N2 -0.07848 -0.30820 0.03823
N3 -0.07995 0.35998 0.22566
N4 0.04527 -0.38001 -0.19310
O1 0.00554 -0.25256 -0.10610
O2 -0.00530 0.05244 -0.01196
O3 -0.09075 -0.27755 0.07636
O4 0.00198 -0.01525 0.02167
O5 -0.12973 -0.09736 0.19527
O6 0.15898 0.17259 -0.22911
O7 -0.12681 0.33134 0.31894
O8 0.20743 0.23786 -0.23724
O9 -0.15038 -0.15397 0.25652
O10 0.10282 0.25058 -0.14950
O11 -0.00075 0.08242 -0.01595
O12 0.19506 -0.28779 -0.18465
O13 -0.12401 0.41532 0.42618
O14 0.00262 -0.11507 0.05838
O15 0.14461 -0.42182 -0.40753
O16 0.13360 0.29081 -0.26250
Ag1 -0.00107 -0.00090 -0.03804
Ag2 -0.00662 -0.01119 0.03676
Ag3 -0.02510 0.03686 0.03009
In1 -0.00192 -0.04392 0.00574
In2 0.00253 0.05284 -0.08786
In3 -0.00072 0.01318 -0.00594

strain xz +2%
stress -0.5796 -0.6670 -1.6510 0.1286 1.5259 -0.0376
ε∞ 3.236519 4.051443 3.505140 -0.060205 -0.302444 0.005223
N1 -0.07815 0.19266 0.06312
N2 -0.10001 0.04477 0.18967
N3 0.09288 0.10787 -0.15696
N4 -0.11297 -0.08254 0.17317
O1 0.36637 0.01321 -0.58173
O2 -0.06641 0.01417 0.01180
O3 0.28386 0.09629 -0.54204
O4 0.06769 -0.00682 0.00140
O5 -0.07172 0.09714 0.03980
O6 -0.08674 -0.14172 0.14039
O7 -0.06287 0.10361 0.13313
O8 -0.18103 -0.17870 0.23229
O9 0.03185 0.12366 -0.08162
O10 -0.25261 -0.12093 0.48838
O11 -0.24931 0.01294 -0.00093
O12 0.39598 -0.16701 -0.47845
O13 -0.06835 0.12079 0.24450
O14 0.22364 -0.01712 -0.00252
O15 0.09713 -0.13292 -0.27830
O16 -0.24991 -0.12665 0.38556
Ag1 0.00874 0.00594 0.02478
Ag2 0.00531 0.00621 0.00957
Ag3 0.01151 0.03170 0.02757
In1 -0.15250 0.02103 -0.00783
In2 0.15195 -0.01679 -0.02027
In3 -0.00433 -0.00079 -0.01448

strain xz -2%
stress 0.5259 0.5829 1.5094 -0.1160 -1.4950 0.0343
ε∞ 3.271409 4.108587 3.548917 -0.067561 -0.330948 -0.002374
N1 0.06242 -0.17064 -0.04609
N2 0.07965 -0.04407 -0.15809
N3 -0.08661 -0.08879 0.14212
N4 0.09872 0.07075 -0.14700
O1 -0.34356 -0.00940 0.53337
O2 0.06665 -0.01439 -0.00772
O3 -0.26975 -0.08723 0.50297
O4 -0.06740 0.01065 -0.00458
O5 0.07311 -0.09533 -0.03944
O6 0.08471 0.13619 -0.13807
O7 0.06448 -0.09728 -0.12886
O8 0.17665 0.16623 -0.22260
O9 -0.03149 -0.12328 0.08261
O10 0.24156 0.11151 -0.45377
O11 0.25224 -0.00931 0.01479
O12 -0.36911 0.15177 0.43386
O13 0.06660 -0.11330 -0.23668
O14 -0.22597 0.01221 -0.00420
O15 -0.09278 0.11946 0.26466
O16 0.23999 0.11880 -0.36321
Ag1 -0.00779 -0.00603 -0.02028
Ag2 -0.00580 -0.00397 -0.01104
Ag3 -0.01259 -0.02868 -0.02498
In1 0.15173 -0.01554 0.00400
In2 -0.15033 0.01039 0.01532
In3 0.00469 -0.00070 0.01291

strain xy +2%
stress 0.0198 0.2640 0.0754 -0.7038 -0.0326 1.4049
ε∞ 3.254463 4.085045 3.529321 -0.068309 -0.315487 0.009223
N1 -0.13649 -0.06143 0.18862
N2 -0.03785 -0.19073 0.04552
N3 -0.06078 0.19572 0.11860
N4 0.04999 -0.20114 -0.10920
O1 -0.04128 -0.13640 -0.00308
O2 -0.07087 0.04082 0.00776
O3 -0.09332 -0.17502 0.11280
O4 0.05974 -0.02058 0.00794
O5 -0.12276 0.23140 0.13746
O6 0.12011 0.30985 -0.14780
O7 -0.07911 -0.02991 0.13810
O8 0.18210 0.41078 -0.19169
O9 -0.08826 -0.22474 0.14042
O10 0.07015 0.14768 -0.11366
O11 -0.18974 0.00549 0.02146
O12 0.17895 -0.27589 -0.19305
O13 -0.07069 0.08081 0.14970
O14 0.22845 -0.01705 0.00266
O15 0.07144 -0.13832 -0.15434
O16 0.06591 0.12135 -0.15257
Ag1 0.00811 -0.03914 0.00545
Ag2 -0.01160 -0.01299 0.00750
Ag3 -0.00728 -0.01006 0.02976
In1 -0.31744 0.03011 -0.02154
In2 0.28235 -0.04304 -0.01523
In3 0.01020 0.00242 -0.01159

strain xy -2%
stress -0.1225 -0.4049 -0.1625 0.7063 0.0384 -1.4063
ε∞ 3.252011 4.073342 3.523390 -0.059293 -0.317942 -0.005747
N1 0.13498 0.06927 -0.18877
N2 0.04172 0.20881 -0.05767
N3 0.06144 -0.18608 -0.11223
N4 -0.05012 0.20949 0.10370
O1 0.04431 0.13671 -0.00318
O2 0.07120 -0.02031 -0.00327
O3 0.09540 0.17993 -0.12435
O4 -0.05919 0.00394 -0.01316
O5 0.12324 -0.21949 -0.13231
O6 -0.12348 -0.32423 0.15718
O7 0.07809 0.03303 -0.13497
O8 -0.19270 -0.43340 0.20870
O9 0.08714 0.22669 -0.14257
O10 -0.07212 -0.15384 0.12369
O11 0.19246 0.00471 -0.00631
O12 -0.17074 0.26569 0.17735
O13 0.06897 -0.08411 -0.14606
O14 -0.23002 0.00383 -0.01186
O15 -0.06947 0.13502 0.14763
O16 -0.07038 -0.12370 0.15956
Ag1 -0.00607 0.03566 -0.00616
Ag2 0.01138 0.01450 -0.00941
Ag3 0.00797 0.00826 -0.02688
In1 0.31709 -0.01191 0.02913
In2 -0.28133 0.02732 0.00064
In3 -0.00974 -0.00579 0.01156
```

For the strain xx, ε∞ xx has the slope (3.260465 − 3.246807)/0.02 = 0.6829. The slope of the inverse is −ε∞⁻¹ (slope) ε∞⁻¹. Here and for the indices, ε∞ is the unstrained one of the permittivity's run, from a mesh of 8×3×3, whose xx, yy, zz, yz, xz and xy are 3.2527, 4.0756, 3.5238, -0.0637, -0.3162, 0.0019. With the light's pairs xx, yy, zz, yz, xz and xy as rows and the strains as columns, and averaged over the symmetry, p with the atoms held is:

```
-0.058  -0.070   0.072   0.012   0.072  -0.007
 0.020  -0.201   0.076  -0.017   0.086  -0.017
 0.044  -0.066   0.051   0.034   0.079  -0.013
-0.005  -0.023   0.009  -0.034  -0.011   0.013
 0.036  -0.006   0.006  -0.014  -0.048  -0.008
 0.001   0.012  -0.030   0.020  -0.016  -0.027
```

The strain's forces shift the atoms by the inverse of the force constants times those forces, and the Raman tensors turn the shifts into a further change of ε∞, 4π/V times their product. That adds:

```
 0.055   0.085   0.125  -0.025  -0.056  -0.012
 0.061   0.235   0.139  -0.062  -0.132   0.065
 0.158   0.244   0.239   0.008  -0.148   0.045
 0.038   0.005   0.060   0.041   0.006  -0.027
-0.001   0.006  -0.013   0.006   0.010   0.010
 0.029   0.009   0.060  -0.004   0.018  -0.028
```

So the whole tensor is:

```
-0.002   0.015   0.197  -0.013   0.017  -0.019
 0.081   0.033   0.214  -0.079  -0.047   0.048
 0.202   0.178   0.289   0.042  -0.070   0.033
 0.033  -0.018   0.070   0.007  -0.005  -0.014
 0.035   0.000  -0.007  -0.009  -0.038   0.002
 0.029   0.021   0.030   0.016   0.002  -0.055
```

The strain yy was repeated from a mesh of 11×4×4, which returned these values of ε∞ for its two senses:

```
3.261156 4.111809 3.533467 -0.060889 -0.317244 -0.000123
3.246233 4.045393 3.517445 -0.066540 -0.315893 0.003599
```

Its largest entry is p₃₃ = 0.289. The tests of the frequencies move the ions' part by up to 0.0056, and the Raman tensors' error by up to 0.0008. That repeat moves its column by up to 0.0013. In quadrature, and rounded up, that is ±0.006. The cutoff and the size of the strains weren't tested.

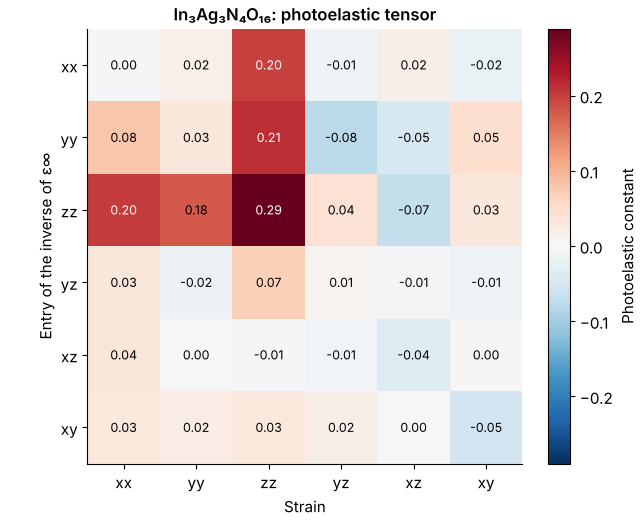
The photoelastic constants of polymorph S10 of In3Ag3N4O16, with the atoms free: the change of each entry of the inverse of ε∞ for each strain.

The same stresses and forces give the elastic constants in GPa, with the atoms free:

```
102.5   63.4   36.0   -6.6   -4.0    3.9
 63.4  146.8   48.2    2.7   -4.9    0.6
 36.0   48.2   71.7   -2.5  -10.3   10.5
 -6.6    2.7   -2.5   16.0    3.0   -0.9
 -4.0   -4.9  -10.3    3.0   12.2   -4.8
  3.9    0.6   10.5   -0.9   -4.8   20.5
```

Their inverse gives the strains for a pressure of 1 GPa as -0.5622, -0.0369, -1.3236, -0.2040, -1.0586, 0.5304%. Through p, ε∞ then changes by 0.03120, 0.03927 and 0.05279 along x, y and z, and over 2n that is 0.00865, 0.00973 and 0.01406 in the index for each GPa.

Sound bends light in proportion to n⁶p²/ρv³. The density ρ is 5080 kg/m³, and the speed v of a compression along each axis, taken as √(C/ρ) with that axis's own constant, is 4492, 5375 and 3758 m/s. With the light's polarisation as rows and the sound's direction as columns, the figures in 10⁻¹⁵ s³/kg are:

```
 0.00   0.01   4.94
 0.96   0.10  11.54
 3.90   1.76  13.59
```

That leaves out the coupling to shear waves along an axis of low symmetry.

The error bars are numerical, and rounded up. They leave out the functional's own error, which is usually the larger, and all effects of temperature.

These are this log's own runs. The modes and the unstrained crystal's tensors are from those of the earlier logs, whose wall times name their builds.

```
Our DFT code, r²SCAN+rVV10, the stress and forces of a strained cell: 26 atoms (P1 at rest), 10×4×4 k-points, 500 eV, 16 s (median of 12 runs) on one NVIDIA H100 GPU
Our DFT code, r²SCAN, ε∞ of a strained cell: 26 atoms (P1 at rest), 8×3×3 k-points, 500 eV, 116 s (median of 12 runs) on one NVIDIA H100 GPU; the unmoved cell's ε∞ took 6 s, but in a newer build
Our DFT code, r²SCAN, ε∞ of a strained cell, from a finer mesh: 26 atoms (P1 at rest), 11×4×4 k-points, 500 eV, 3.4 min (median of 2 runs) on one NVIDIA H100 GPU
```
